# Inelastic neutron scattering: YbUCr2Se6, polymorph S135

The nominal charges in YbUCr2Se6 are Yb +3, U +3, Cr +3 and Se -2.

The potential here is PET-OMat (pet-omat-s v1.0.0), an open one that learned PBE and covers these elements. It has no spin–orbit coupling, and no bar covers that. U is given a mass of 238.03, and the heat and damage of radioactive decay are left out.

A neutron that creates a phonon loses that phonon's energy, so the scattering at each momentum transfer Q maps the spectrum. For one mode of angular frequency ω and eigenvector e, the strength is |Σ b·exp(−Q·U·Q/2)·(Q·e)/√m|²·(n + 1)·ħ/(2ω). Σ runs over the primitive cell's N atoms, b is the natural element's coherent scattering length in pymatgen's table, U the atom's mean square displacement, m its mass and n the mode's occupation. The dynamical matrix is taken at Q with the atoms' positions in its phases, so e already holds the phase factor through which the atoms interfere. S(Q, E) is the sum of the strengths in an energy bin, averaged over the directions of Q, and divided by N and by the bin's width. Modes under 0.1 THz are left out.

## Polymorph S135

The phonons are PET-OMat's, from a supercell of 240 atoms. In each of 40 shells of Q, 0.25 1/Å thick, 100 vectors were drawn at random. The table gives S(Q, E) in thousandths of fm² per meV and atom, averaged over ranges of Q in 1/Å. Empty rows are skipped. Below the optical modes the scattering comes from few of the vectors, and is the least sure. Warming fills the low modes, but its thermal factor also weakens every one-phonon line, so the warm spectrum can lie under the cold one at high energies.

| Energy (meV) | 20 K, Q 0 to 2 | 20 K, Q 2 to 4 | 20 K, Q 4 to 6 | 20 K, Q 6 to 8 | 20 K, Q 8 to 10 | 300 K, Q 2 to 10 |
| --- | --- | --- | --- | --- | --- | --- |
| 0.0 to 0.8 | 0.1 | 0.1 | 0.0 | 5.5 | 450.4 | 956.6 |
| 0.8 to 1.6 | 0.4 | 10.3 | 79.3 | 63.2 | 52.8 | 426.9 |
| 1.6 to 2.4 | 0.3 | 15.9 | 24.1 | 15.2 | 99.6 | 251.0 |
| 2.4 to 3.2 | 0.4 | 15.4 | 25.3 | 44.3 | 139.3 | 307.2 |
| 3.2 to 4.0 | 0.4 | 17.1 | 45.1 | 53.0 | 115.6 | 272.7 |
| 4.0 to 4.8 | 0.8 | 23.5 | 48.6 | 117.8 | 155.2 | 357.5 |
| 4.8 to 5.6 | 1.0 | 27.5 | 58.4 | 92.8 | 199.6 | 345.5 |
| 5.6 to 6.4 | 1.5 | 29.6 | 73.8 | 141.9 | 173.7 | 349.6 |
| 6.4 to 7.2 | 1.9 | 36.1 | 102.8 | 174.1 | 287.6 | 443.4 |
| 7.2 to 8.0 | 3.9 | 55.2 | 151.2 | 295.6 | 487.3 | 659.8 |
| 8.0 to 8.8 | 5.3 | 70.7 | 188.5 | 371.0 | 531.5 | 716.9 |
| 8.8 to 9.6 | 3.5 | 48.4 | 126.4 | 213.0 | 351.6 | 431.5 |
| 9.6 to 10.4 | 4.3 | 50.3 | 117.5 | 221.6 | 341.7 | 399.6 |
| 10.4 to 11.2 | 3.5 | 36.4 | 96.4 | 161.1 | 267.7 | 287.6 |
| 11.2 to 12.0 | 4.3 | 43.1 | 132.2 | 228.1 | 348.9 | 359.4 |
| 12.0 to 12.8 | 8.0 | 76.9 | 180.9 | 336.3 | 540.9 | 512.6 |
| 12.8 to 13.6 | 6.2 | 58.6 | 159.2 | 268.0 | 422.4 | 399.5 |
| 13.6 to 14.4 | 5.5 | 51.2 | 119.2 | 242.2 | 354.4 | 320.0 |
| 14.4 to 15.2 | 6.6 | 52.6 | 137.4 | 255.2 | 453.8 | 358.6 |
| 15.2 to 16.0 | 4.4 | 33.4 | 84.4 | 155.0 | 239.1 | 198.2 |
| 16.0 to 16.8 | 6.6 | 47.8 | 125.1 | 247.3 | 354.5 | 290.7 |
| 16.8 to 17.6 | 4.7 | 32.3 | 85.8 | 154.4 | 230.8 | 184.8 |
| 17.6 to 18.5 | 5.6 | 40.3 | 109.3 | 226.4 | 356.2 | 259.6 |
| 18.5 to 19.3 | 6.4 | 43.9 | 109.6 | 204.7 | 338.6 | 242.3 |
| 19.3 to 20.1 | 5.4 | 33.7 | 93.4 | 164.6 | 242.9 | 183.7 |
| 20.1 to 20.9 | 8.0 | 43.5 | 124.6 | 213.9 | 341.3 | 241.7 |
| 20.9 to 21.7 | 6.5 | 28.8 | 79.5 | 138.0 | 219.5 | 152.9 |
| 21.7 to 22.5 | 4.8 | 25.2 | 67.5 | 136.2 | 190.8 | 134.8 |
| 22.5 to 23.3 | 4.0 | 22.3 | 61.2 | 109.0 | 174.0 | 113.8 |
| 23.3 to 24.1 | 2.4 | 14.2 | 34.9 | 68.7 | 105.2 | 67.5 |
| 24.9 to 25.7 | 2.9 | 11.4 | 31.8 | 64.6 | 86.2 | 55.6 |
| 25.7 to 26.5 | 0.2 | 1.3 | 1.5 | 3.7 | 4.9 | 3.3 |
| 26.5 to 27.3 | 3.5 | 12.4 | 37.1 | 76.0 | 105.3 | 64.7 |
| 27.3 to 28.1 | 1.4 | 3.6 | 13.1 | 26.2 | 39.3 | 22.8 |
| 28.1 to 28.9 | 3.4 | 11.1 | 30.1 | 64.2 | 103.4 | 57.0 |
| 28.9 to 29.7 | 2.5 | 9.9 | 25.6 | 52.4 | 96.4 | 49.1 |
| 29.7 to 30.5 | 3.1 | 10.8 | 31.5 | 61.6 | 98.7 | 53.6 |
| 30.5 to 31.3 | 0.4 | 2.3 | 6.2 | 15.3 | 21.2 | 11.8 |

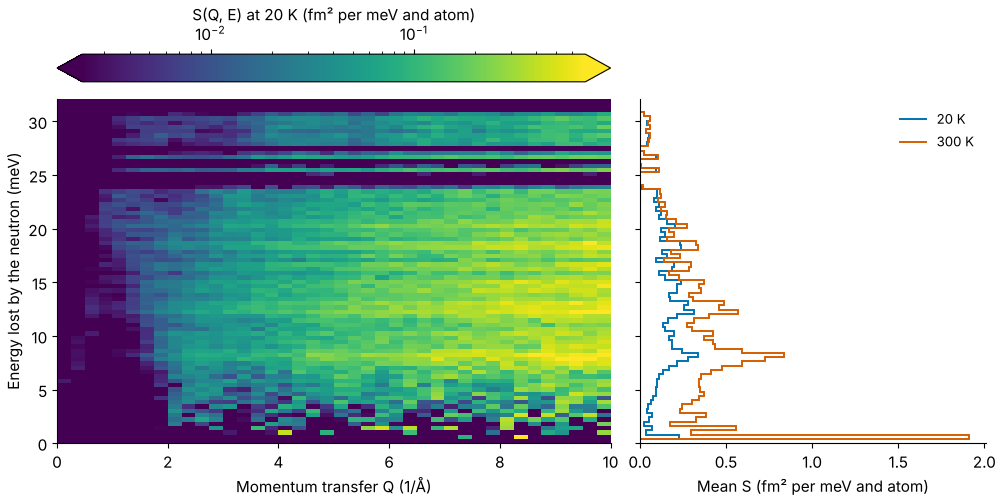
The coherent one-phonon scattering by a powder of S135 at 20 K (left, on a logarithmic scale), and its mean over Q from 2 to 10 1/Å at two temperatures (right). The speckle comes from sampling 100 vectors in each shell of Q.

These are the peaks of the mean spectrum at 20 K. A peak is a bin, 0.40 meV wide, that stands over three combined standard errors above the dip between it and any higher one. The search starts after the first bin that lies wholly above 0.1 THz, and at most the ten highest are listed.

| Energy (meV) | THz | S (fm² per meV and atom) | Standard error of S over ten batches of directions |
| --- | --- | --- | --- |
| 8.2 | 1.99 | 0.3376 | ±0.0115 |
| 12.2 | 2.96 | 0.3128 | ±0.0064 |
| 15.0 | 3.64 | 0.2363 | ±0.0128 |
| 16.6 | 4.03 | 0.2003 | ±0.0102 |
| 17.4 | 4.22 | 0.1577 | ±0.0075 |
| 18.3 | 4.41 | 0.2401 | ±0.0068 |
| 20.3 | 4.90 | 0.2037 | ±0.0034 |
| 22.3 | 5.38 | 0.1137 | ±0.0029 |
| 25.5 | 6.16 | 0.0962 | ±0.0043 |
| 26.7 | 6.45 | 0.0930 | ±0.0046 |

## Limits

The bars cover the sampling alone. Incoherent scattering, absorption, scattering by several phonons and the modes' widths are left out, as is which Q and E an instrument can reach. As relaxed in the potential, S135 has only the symmetry P1 within the tolerance used, so tensors' entries that DFT's Cm forbids, and small differences between its equal sites, shouldn't be trusted. This potential isn't exactly invariant under rotation, so that need not be a real distortion. No separate long-range electric term is added to the phonons, so the splitting of longitudinal from transverse optical modes is missing at Γ and rough near it. The potential has no spins, and magnetic scattering is left out.
